# Phonon polaritons: KGdAl8O14, polymorph F1

The nominal charges in KGdAl8O14 are K +1, Gd +3, Al +3 and O -2.

The state of this polymorph that was run is F1-1.

The modes are from r²SCAN+rVV10 with a Hubbard U of 3.2 eV on Gd, and the response to a field from HSE06, in our DFT code. The log of the vibrations tells of the spins and the U.

Light and a polar vibration of the same frequency mix into a phonon polariton. Its wave vector is k = 2πν√ε(ν), where ε(ν) is ε∞ plus each mode's S/(ν₀² − ν²). The strengths S follow from the Born charges and the modes, and are printed in the log of the infrared spectrum.

With ε∞ of 2.875, 2.964 and 2.885 along x, y and z, and without damping, these give the following. A dash marks a negative permittivity, at which no wave travels. Only the diagonal is used, which is approximate in a crystal of this low symmetry.

| cm⁻¹ | ε xx | ε yy | ε zz | k/2π along x, y, z's fields (cm⁻¹) |
| --- | --- | --- | --- | --- |
| 15.4 | 16.86 | 17.55 | 7.97 | 63 65 43 |
| 30.4 | 19.55 | 18.74 | 8.04 | 134 132 86 |
| 45.4 | 30.07 | 21.43 | 8.19 | 249 210 130 |
| 60.4 | -101.59 | 28.31 | 7.82 | – 321 169 |
| 75.4 | -4.87 | 66.53 | 8.49 | – 615 220 |
| 90.4 | 2.26 | -13.14 | 8.99 | 136 – 271 |
| 105.4 | 5.86 | -10.90 | 10.03 | 255 – 334 |
| 120.4 | 3.66 | -0.93 | 15.09 | 230 – 468 |
| 135.4 | 2.82 | 3.01 | 17.60 | 227 235 568 |
| 150.4 | 4.47 | 5.74 | 1.20 | 318 360 165 |
| 165.4 | 4.65 | 9.09 | 4.61 | 357 499 355 |
| 180.4 | 5.64 | 25.51 | 5.87 | 428 911 437 |
| 195.4 | 6.35 | -1.23 | 6.55 | 492 – 500 |
| 210.4 | 1.22 | 6.98 | 6.54 | 232 556 538 |
| 225.4 | 7.39 | -5.12 | 8.38 | 613 – 652 |
| 240.4 | 6.93 | 4.11 | 7.05 | 633 488 638 |
| 255.4 | 6.66 | 7.37 | 7.63 | 659 693 706 |
| 270.4 | 7.92 | 13.57 | 8.21 | 761 996 775 |
| 285.4 | 8.87 | -48.19 | 10.68 | 850 – 933 |
| 300.4 | 12.54 | -0.35 | 9.01 | 1064 – 902 |
| 315.4 | 9.60 | -6.91 | 9.82 | 977 – 988 |
| 330.4 | 12.38 | 0.23 | 11.34 | 1162 157 1112 |
| 345.4 | 11.46 | 2.03 | 11.29 | 1169 492 1161 |
| 360.4 | 13.11 | 8.74 | 12.69 | 1305 1065 1284 |
| 375.4 | 8.88 | 3.35 | 15.52 | 1119 687 1479 |
| 390.4 | 22.03 | 4.00 | 23.44 | 1832 781 1890 |
| 405.4 | -138.43 | 4.57 | -12.42 | – 867 – |
| 420.4 | -6.77 | 5.14 | -27.77 | – 953 – |
| 435.4 | 12.79 | 5.76 | 2.09 | 1557 1045 629 |
| 450.4 | -0.65 | 6.96 | 1.04 | – 1188 460 |
| 465.4 | 0.88 | 7.34 | -0.05 | 436 1261 – |
| 480.4 | 5.83 | 7.64 | 5.25 | 1160 1328 1101 |
| 495.4 | 9.55 | 6.57 | 12.74 | 1531 1269 1768 |
| 510.4 | 18.60 | 11.18 | 1.19 | 2201 1706 557 |
| 525.4 | 1.62 | 21.35 | 7.87 | 668 2427 1474 |
| 540.4 | 18.28 | 5.78 | -9.32 | 2311 1300 – |
| 555.4 | -19.39 | -51.76 | -3.81 | – – – |
| 570.4 | 1.51 | -21.43 | 5.98 | 700 – 1395 |
| 585.4 | -14.47 | -70.05 | -12.74 | – – – |
| 600.4 | -4.16 | -1.29 | -3.05 | – – – |
| 615.4 | 3.23 | 1.73 | 7.19 | 1107 810 1651 |
| 630.4 | -0.76 | 2.74 | 0.39 | – 1044 394 |
| 645.4 | 0.70 | 4.60 | -0.48 | 539 1385 – |
| 660.4 | 1.81 | 6.79 | 1.58 | 890 1720 830 |
| 675.4 | 2.93 | 10.70 | 2.98 | 1156 2209 1166 |
| 690.4 | 4.29 | 24.39 | 4.60 | 1430 3410 1481 |
| 705.4 | 6.39 | -47.00 | 7.20 | 1782 – 1892 |
| 720.4 | 11.62 | -13.92 | 14.20 | 2455 – 2715 |
| 735.4 | -1.40 | 0.25 | 2.92 | – 368 1257 |
| 750.4 | 38.77 | -0.55 | -21.31 | 4672 – – |
| 765.4 | -16.33 | -4.77 | -7.48 | – – – |
| 780.4 | -6.74 | -2.09 | -3.70 | – – – |
| 795.4 | -3.74 | -0.84 | -1.63 | – – – |
| 810.4 | -1.84 | -2.94 | 0.71 | – – 682 |
| 825.4 | -6.37 | -0.08 | -13.23 | – – – |
| 840.4 | -1.81 | 0.50 | -3.58 | – 593 – |
| 855.4 | -1.04 | 1.03 | -1.63 | – 866 – |
| 870.4 | -0.58 | 0.89 | -0.90 | – 823 – |
| 885.4 | -0.22 | 1.68 | -0.44 | – 1149 – |
| 900.4 | -0.01 | 2.36 | -0.13 | – 1384 – |
| 915.4 | 0.24 | 3.70 | 0.14 | 453 1760 338 |
| 930.4 | 0.44 | -2.05 | 0.35 | 617 – 550 |
| 945.4 | 0.60 | 47.34 | 0.53 | 735 6505 688 |
| 960.4 | 0.75 | -2.91 | 0.68 | 830 – 794 |
| 975.4 | 0.87 | -0.74 | 0.82 | 912 – 883 |
| 990.4 | 0.99 | 0.03 | 0.94 | 984 167 959 |
| 1005.4 | 1.09 | 0.45 | 1.04 | 1049 677 1028 |
| 1020.4 | 1.18 | 0.73 | 1.14 | 1108 874 1090 |
| 1035.4 | 1.26 | 0.94 | 1.23 | 1163 1004 1147 |
| 1050.4 | 1.34 | 1.10 | 1.31 | 1215 1102 1200 |
| 1065.4 | 1.41 | 1.23 | 1.38 | 1264 1182 1251 |
| 1080.4 | 1.47 | 1.34 | 1.44 | 1310 1252 1299 |
| 1095.4 | 1.53 | 1.44 | 1.51 | 1355 1313 1344 |
| 1110.4 | 1.58 | 1.52 | 1.56 | 1398 1370 1388 |
| 1125.4 | 1.64 | 1.60 | 1.62 | 1439 1421 1431 |
| 1140.4 | 1.68 | 1.66 | 1.67 | 1480 1470 1472 |
| 1155.4 | 1.73 | 1.72 | 1.71 | 1519 1516 1511 |
| 1170.4 | 1.77 | 1.78 | 1.75 | 1557 1560 1550 |
| 1185.4 | 1.81 | 1.83 | 1.79 | 1594 1602 1588 |
| 1200.4 | 1.85 | 1.87 | 1.83 | 1631 1643 1625 |
| 1215.4 | 1.88 | 1.92 | 1.87 | 1667 1682 1661 |
| 1230.4 | 1.91 | 1.95 | 1.90 | 1702 1720 1697 |

Where some of the whole tensor's principal values are negative and others positive the crystal is hyperbolic, and guides light on cones. These are the ranges over which the number of negative values stays the same, leaving out those narrower than 3 cm⁻¹:

| From (cm⁻¹) | To (cm⁻¹) | Signs |
| --- | --- | --- |
| 58 | 82 | one principal value negative |
| 84 | 91 | one principal value negative |
| 96 | 119 | one principal value negative |
| 124 | 133 | one principal value negative |
| 140 | 149 | one principal value negative |
| 185 | 197 | one principal value negative |
| 221 | 229 | one principal value negative |
| 287 | 293 | one principal value negative |
| 294 | 301 | one principal value negative |
| 311 | 329 | one principal value negative |
| 368 | 372 | one principal value negative |
| 404 | 413 | one principal value negative |
| 413 | 426 | two negative |
| 426 | 439 | one principal value negative |
| 439 | 447 | two negative |
| 447 | 452 | one principal value negative |
| 459 | 462 | one principal value negative |
| 507 | 512 | one principal value negative |
| 518 | 531 | one principal value negative |
| 532 | 538 | two negative |
| 538 | 548 | one principal value negative |
| 548 | 553 | two negative |
| 553 | 564 | two negative |
| 565 | 569 | one principal value negative |
| 569 | 578 | two negative |
| 580 | 585 | two negative |
| 585 | 592 | all three negative |
| 593 | 603 | all three negative |
| 606 | 616 | one principal value negative |
| 617 | 622 | two negative |
| 626 | 629 | two negative |
| 629 | 637 | one principal value negative |
| 638 | 648 | one principal value negative |
| 701 | 718 | one principal value negative |
| 719 | 731 | one principal value negative |
| 731 | 735 | two negative |
| 735 | 740 | one principal value negative |
| 743 | 751 | two negative |
| 751 | 754 | one principal value negative |
| 756 | 802 | all three negative |
| 804 | 809 | one principal value negative |
| 809 | 823 | two negative |
| 823 | 827 | all three negative |
| 827 | 832 | two negative |
| 834 | 866 | two negative |
| 868 | 891 | two negative |
| 891 | 895 | one principal value negative |
| 895 | 899 | two negative |
| 899 | 909 | one principal value negative |
| 928 | 931 | one principal value negative |
| 947 | 990 | one principal value negative |

A flat face binds a surface polariton near where ε rises through −1, and a small sphere resonates where it rises through −2. Taking each axis as if it were isotropic, and leaving out crossings that lie within 1 cm⁻¹ of a mode with strength along that axis:

| Axis | ε = −1 (cm⁻¹) | ε = −2 (cm⁻¹) |
| --- | --- | --- |
| x | 81, 129, 371, 412, 426, 450, 524, 533, 568, 612, 629, 735, 744, 815, 857 | 79, 128, 371, 412, 425, 448, 524, 533, 567, 609, 622, 735, 744, 809, 838 |
| y | 93, 120, 196, 228, 300, 325, 492, 538, 564, 577, 601, 734, 750, 793, 814, 931, 972 | 93, 118, 195, 227, 292, 299, 322, 492, 537, 564, 576, 598, 733, 749, 781, 811, 930, 964 |
| z | 125, 148, 406, 434, 447, 461, 476, 510, 523, 545, 560, 607, 621, 628, 644, 735, 800, 832, 868 | 125, 147, 406, 433, 446, 461, 475, 510, 523, 545, 558, 591, 604, 620, 627, 641, 735, 792, 831, 851 |

With a break of under 0.5 cm⁻¹ taken as none, the widest band in which ε is under −1 is 754.2–815.3 cm⁻¹ along x, 756.0–793.3 cm⁻¹ along y and 742.8–800.4 cm⁻¹ along z. Such a band can end within 1 cm⁻¹ of a mode, and so at a crossing that the table leaves out.

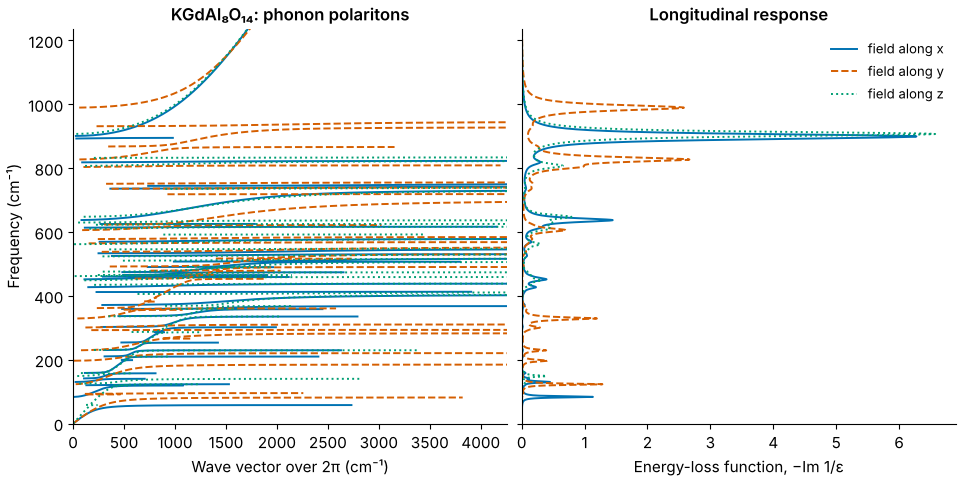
Left: the dispersion of light in polymorph F1 of KGdAl8O14, without damping, for a field along each Cartesian axis. No wave travels where a curve is missing. Right: the energy-loss function with the assumed widths, which peaks at the longitudinal frequencies.

The widest ranges over which it is hyperbolic without a break, on a grid with steps of 0.21 cm⁻¹, are 531–585, 404–452 and 947–990 cm⁻¹.
